# The vibrations of Na4SrTe2F2

The nominal charges in Na4SrTe2F2 are Na +1, Sr +2, Te -2 and F -1. These are the harmonic vibrations of its low states, in a learned interatomic potential.

## S1, at 0.0 meV/atom

Harmonic phonons, in a supercell of 72 atoms: the mean frequency is 4.75 THz and the highest 9.44 THz.
At Γ, in THz: 0.00 0.00 0.00 1.53 1.71 1.77 1.77 2.01 2.07 2.26 2.44 2.47 2.67 2.73 2.76 2.92 3.25 3.27 3.45 3.59 3.60 3.71 3.77 3.81 3.90 3.92 3.97 4.11 4.21 4.35 4.36 4.49 4.74 5.02 5.08 5.43 5.78 5.93 6.09 6.12 6.84 6.93 6.99 7.28 7.31 7.89 7.91 7.92 8.40 8.44 8.63 8.64 9.31 9.44
At the few wave vectors tested for instability, no mode lies below 0.3i THz.
The zero-point energy is 29.5 meV/atom. The vibrational free energy is -29.1 meV/atom at 300 K and -348.8 at 900 K, with entropies of 4.30 and 7.52 k per atom.

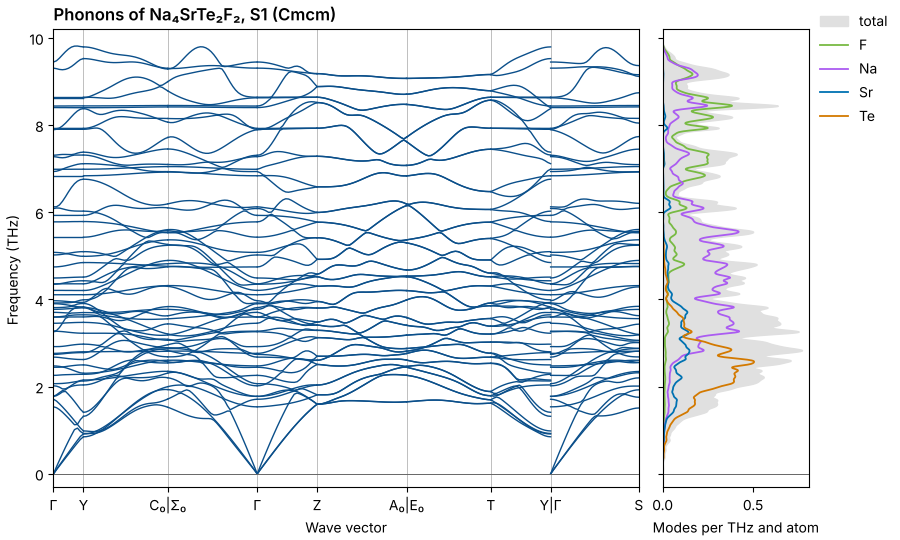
The phonon dispersion of S1, the lowest state, and its density of states by element, from finite displacements in a supercell of 576 atoms in the learned potential, with no splitting of longitudinal and transverse optical modes at Γ. No branch is imaginary. The top tenth of the frequency range, which ends near 9.8 THz, is 49% Na and 49% F by kinetic energy, and the lowest 15% of the modes are 68% Te and 19% Sr.

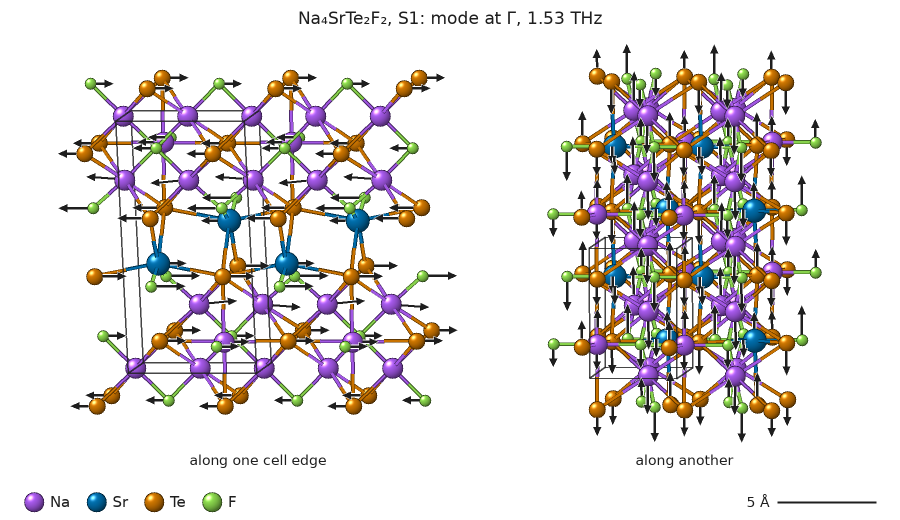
The lowest optical mode at Γ, in S1: 1.53 THz (51 cm⁻¹). By kinetic energy it is 57% Te, 20% Na, 12% Sr and 11% F. The arrows give the atoms' displacements, much enlarged and seen along two edges of the cell. Those under 15% of the largest are left out.

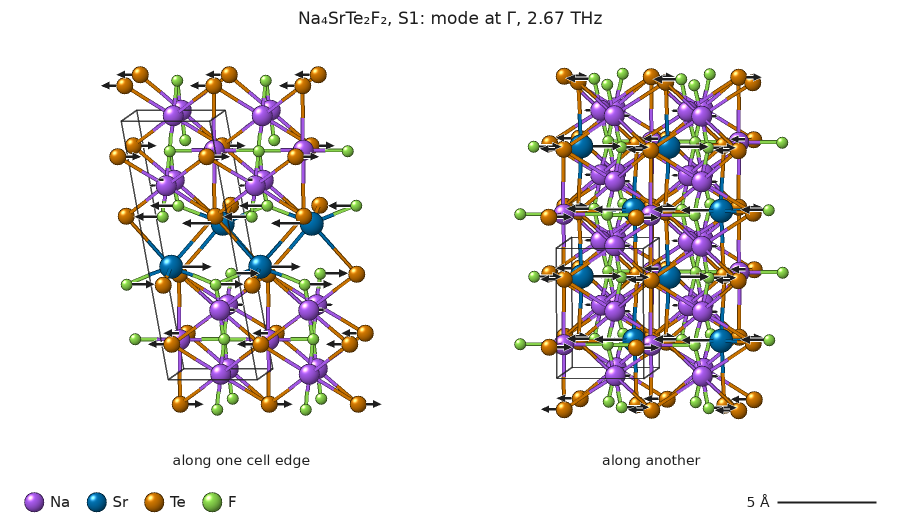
The mode at Γ in which Sr carries most of the motion, in S1: 2.67 THz (89 cm⁻¹). By kinetic energy it is 63% Sr and 27% Te. The arrows give the atoms' displacements, much enlarged and seen along two edges of the cell. Those under 15% of the largest are left out.

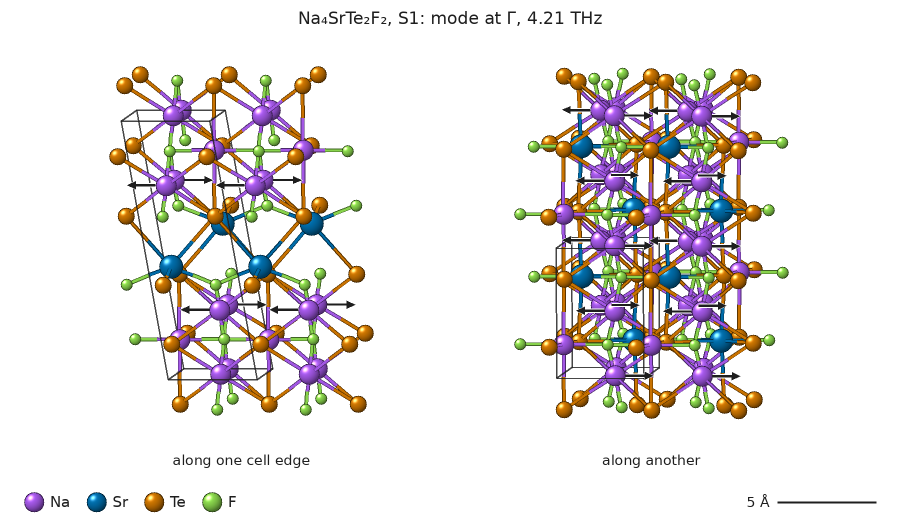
The mode at Γ in which Na carries most of the motion, in S1: 4.21 THz (140 cm⁻¹). By kinetic energy it is 100% Na. The arrows give the atoms' displacements, much enlarged and seen along two edges of the cell. Those under 15% of the largest are left out.

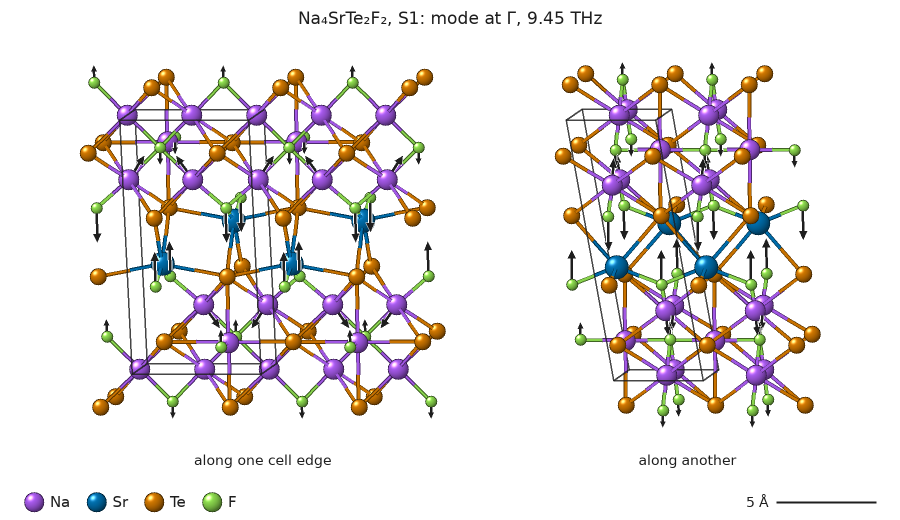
The highest mode at Γ, in S1: 9.45 THz (315 cm⁻¹). By kinetic energy it is 53% F and 45% Na. The arrows give the atoms' displacements, much enlarged and seen along two edges of the cell. Those under 15% of the largest are left out.

## S2, at +5.8 meV/atom

Harmonic phonons, in a supercell of 108 atoms: the mean frequency is 4.59 THz and the highest 10.53 THz.
At the few wave vectors tested for instability, no mode lies below 0.3i THz.
The zero-point energy is 28.5 meV/atom. The vibrational free energy is -31.4 meV/atom at 300 K and -355.4 at 900 K, with entropies of 4.38 and 7.60 k per atom.

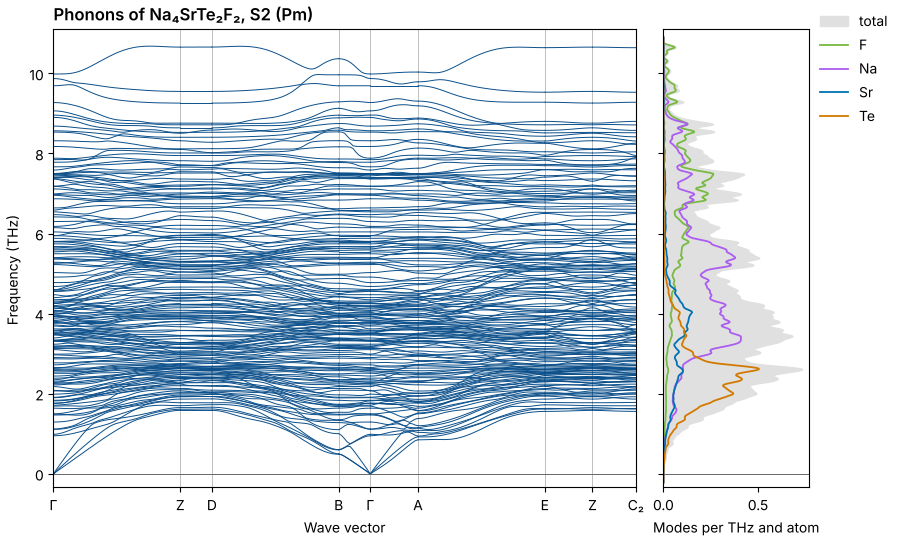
The phonon dispersion of S2, at +5.8 meV/atom, and its density of states by element, from finite displacements in a supercell of 864 atoms in the learned potential, with no splitting of longitudinal and transverse optical modes at Γ. No branch is imaginary. The top tenth of the frequency range, which ends near 10.7 THz, is 84% F by kinetic energy, and the lowest 15% of the modes are 65% Te and 16% Na.

## S40, at +20.1 meV/atom

Harmonic phonons, in a supercell of 108 atoms: the mean frequency is 4.55 THz and the highest 9.77 THz.
At the few wave vectors tested for instability, no mode lies below 0.3i THz.
The zero-point energy is 28.2 meV/atom. The vibrational free energy is -31.8 meV/atom at 300 K and -356.5 at 900 K, with entropies of 4.39 and 7.61 k per atom.

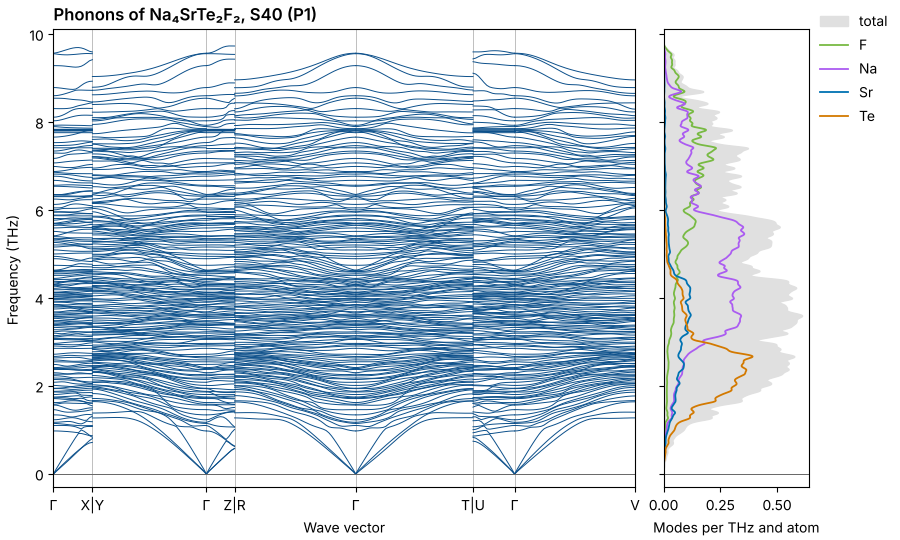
The phonon dispersion of S40, at +20.1 meV/atom, and its density of states by element, from finite displacements in a supercell of 864 atoms in the learned potential, with no splitting of longitudinal and transverse optical modes at Γ. No branch is imaginary. The top tenth of the frequency range, which ends near 9.7 THz, is 75% F and 20% Na by kinetic energy, and the lowest 15% of the modes are 65% Te and 16% Sr.
